# The electronic structure of La2GaCu10Si5Sb6, state by state

La2GaCu10Si5Sb6 is treated as an alloy, with no charges. A search with a learned interatomic potential found its low states, of which a few were chosen to stand for the rest. The states were relaxed in DFT (VASP 6.6.1, r²SCAN+rVV10, PAW, a cutoff of 600 eV, no spin-orbit coupling and no U), keeping their symmetry. They were picked by the potential's energies, as the lowest states of the close polymorphs and of some unlike ones, with samples of the orderings, so some low states are left out. The relaxations used a coarser k-mesh than the final energies and bands. A structure is given by its space group, its conventional cell in Å and degrees, and one atom of each site, with its Wyckoff position and fractional coordinates. Wave vectors and meshes refer to the primitive cell that was calculated, which isn't always the one printed. An atom's neighbours are those within 1.2 times the distance of its nearest, with each distance scaled by the two atoms' covalent radii, and any within the sum of those radii.

F1-1, one ordering of polymorph F1, has 24 atoms in the cell that was calculated.
Its relaxation, from the learned potential's structure, with the volume in Å³/atom, the pressure in GPa, the largest force in eV/Å and the energy in meV/atom above the last step's:
18.209 -0.23 0.010 +0.04
18.161 +0.38 0.012 -0.03
18.190 -0.26 0.009 0.00
17.866 +1.43 0.107 +1.52
18.136 +0.26 0.016 -0.04
18.162 +1.02 0.022 -0.03
18.183 +1.95 0.008 -0.02
18.189 +0.06 0.021 0.00
Relaxed:
Cm; a 11.555, b 4.132, c 18.348, α 90.0, β 94.6, γ 90.0
La 2a 0.041 0.000 0.905
La 2a 0.206 0.000 0.131
Ga 2a 0.157 0.500 0.261
Si 2a 0.127 0.000 0.616
Si 2a 0.418 0.500 0.622
Si 2a 0.024 0.500 0.042
Si 2a 0.399 0.000 0.542
Si 2a 0.108 0.500 0.535
Cu 2a 0.132 0.500 0.402
Cu 2a 0.458 0.000 0.305
Cu 2a 0.317 0.500 0.496
Cu 2a 0.355 0.000 0.964
Cu 2a 0.439 0.500 0.071
Cu 2a 0.004 0.500 0.166
Cu 2a 0.208 0.500 0.661
Cu 2a 0.339 0.000 0.671
Cu 2a 0.187 0.000 0.485
Cu 2a 0.395 0.500 0.752
Sb 2a 0.054 0.500 0.763
Sb 2a 0.248 0.000 0.344
Sb 2a 0.400 0.500 0.214
Sb 2a 0.308 0.000 0.822
Sb 2a 0.477 0.500 0.400
Sb 2a 0.232 0.500 0.990
La has 17 or 19 neighbours at 3.15–4.43 Å (uncounted ones from 3.95); Ga has 7 neighbours at 2.38–3.23 Å (uncounted ones from 3.01); Si has 7 to 9 neighbours at 2.30–3.29 Å; Cu has 8 to 12 neighbours at 2.30–3.71 Å (uncounted ones from 3.37); Sb has 6 to 8 neighbours at 2.57–3.89 Å (uncounted ones from 3.01).

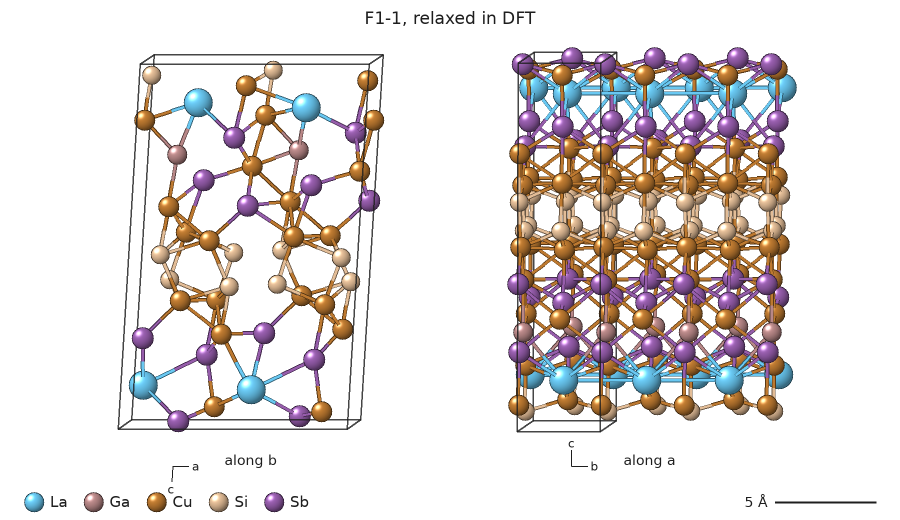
F1-1, relaxed in DFT, seen along b (left) and along a (right), with its conventional cell outlined.

Volume 18.19 Å³/atom. Energy 0.0 meV/atom above DFT's lowest, where the learned potential had 0.0 above its own lowest of these.
On the final k-mesh, 9×6×2, the largest force is 0.068 eV/Å.
It is a metal, with 0.293 states per eV and atom at the Fermi level, whose weight in the atoms' spheres is 29% Cu d, 26% Sb p, 10% Cu p, 8% Si p and 7% La d.
The relaxation and the bands in r²SCAN+rVV10 took 31853 s on 16 CPU cores (AMD EPYC), not counting earlier runs of it.
The bands nearest the Fermi level, in eV from it:
Γ: -1.51 -1.41 -1.06 -0.84 -0.60 -0.58 -0.50 -0.33 0.04 0.09 0.12 0.38 0.67 0.70 0.88 1.27
C: -2.31 -2.06 -2.00 -1.84 -1.79 -1.52 -1.46 -1.33 -0.58 -0.33 0.21 0.35 0.46 0.81 1.10 1.41
C_2: -2.31 -2.06 -2.00 -1.84 -1.79 -1.52 -1.46 -1.33 -0.58 -0.33 0.21 0.35 0.46 0.81 1.10 1.41
Y_2: -1.10 -0.89 -0.60 -0.46 -0.41 -0.13 -0.09 0.08 0.25 0.41 0.44 0.52 0.87 0.94 1.09 1.15
M_2: -1.08 -0.99 -0.61 -0.46 -0.28 -0.22 -0.09 -0.05 0.04 0.37 0.49 0.75 0.82 0.91 1.07 1.23
D: -2.22 -2.18 -1.98 -1.91 -1.82 -1.66 -1.39 -1.09 -0.72 -0.13 0.07 0.32 0.48 0.68 1.11 1.34
D_2: -2.22 -2.18 -1.98 -1.91 -1.82 -1.66 -1.39 -1.09 -0.72 -0.13 0.07 0.32 0.48 0.68 1.11 1.34
A: -1.38 -1.35 -1.27 -1.04 -0.83 -0.67 -0.53 -0.36 0.05 0.26 0.28 0.52 0.56 0.76 0.99 1.05
L_2: -2.31 -2.18 -2.14 -2.04 -1.99 -1.46 -1.37 -1.28 -0.94 -0.43 0.04 0.12 0.49 0.91 1.06 1.51
V_2: -2.34 -2.20 -2.08 -2.04 -1.76 -1.58 -1.51 -1.26 -0.95 -0.57 -0.02 0.26 0.65 0.79 1.12 1.65
0.1 of the way from Γ to C: -1.46 -1.39 -1.29 -0.91 -0.86 -0.59 -0.55 -0.39 -0.05 0.12 0.38 0.43 0.57 0.80 1.02 1.04
0.2 of the way from Γ to C: -1.66 -1.42 -1.32 -1.26 -1.03 -0.92 -0.60 -0.47 -0.29 -0.08 0.28 0.45 0.77 1.04 1.24 1.38
0.3 of the way from Γ to C: -1.84 -1.74 -1.65 -1.33 -1.23 -1.06 -0.85 -0.77 -0.62 -0.35 0.23 0.36 1.07 1.46 1.57 1.72
0.4 of the way from Γ to C: -2.05 -1.92 -1.87 -1.62 -1.45 -1.31 -1.17 -1.01 -0.77 -0.61 0.23 0.43 1.21 1.52 1.74 1.77
0.5 of the way from Γ to C: -2.12 -2.05 -1.99 -1.86 -1.73 -1.53 -1.38 -1.24 -0.90 -0.66 0.18 0.54 1.16 1.46 1.68 1.77
0.6 of the way from Γ to C: -2.25 -2.17 -2.11 -1.88 -1.87 -1.64 -1.54 -1.48 -0.94 -0.61 0.13 0.61 0.92 1.40 1.60 1.79
0.7 of the way from Γ to C: -2.38 -2.28 -2.10 -1.89 -1.86 -1.79 -1.66 -1.56 -0.90 -0.54 0.11 0.59 0.71 1.26 1.55 1.83
0.8 of the way from Γ to C: -2.38 -2.27 -2.06 -1.99 -1.91 -1.80 -1.64 -1.56 -0.81 -0.46 0.13 0.47 0.57 1.13 1.53 1.64
0.9 of the way from Γ to C: -2.29 -2.21 -2.11 -1.96 -1.86 -1.71 -1.57 -1.48 -0.70 -0.39 0.19 0.38 0.47 0.98 1.35 1.51
0.1 of the way from C_2 to Y_2: -2.13 -1.98 -1.85 -1.70 -1.64 -1.45 -1.26 -1.22 -0.46 -0.31 0.20 0.36 0.51 0.68 0.97 1.29
0.2 of the way from C_2 to Y_2: -1.93 -1.84 -1.72 -1.57 -1.42 -1.33 -1.17 -1.04 -0.31 -0.27 0.19 0.35 0.55 0.60 0.89 1.17
0.3 of the way from C_2 to Y_2: -1.71 -1.63 -1.61 -1.42 -1.24 -1.16 -1.07 -0.85 -0.24 -0.10 0.14 0.35 0.59 0.60 0.84 1.09
0.4 of the way from C_2 to Y_2: -1.58 -1.45 -1.36 -1.21 -1.15 -1.04 -0.84 -0.66 -0.13 0.05 0.07 0.41 0.59 0.65 0.78 1.10
0.5 of the way from C_2 to Y_2: -1.46 -1.32 -1.18 -1.05 -0.95 -0.84 -0.62 -0.45 -0.14 0.11 0.20 0.45 0.63 0.70 0.74 1.17
0.6 of the way from C_2 to Y_2: -1.32 -1.30 -1.04 -0.83 -0.71 -0.62 -0.42 -0.34 -0.11 0.17 0.30 0.48 0.66 0.74 0.85 0.94
0.7 of the way from C_2 to Y_2: -1.20 -1.11 -0.84 -0.70 -0.57 -0.47 -0.35 -0.19 0.04 0.24 0.35 0.51 0.60 0.76 0.79 1.01
0.8 of the way from C_2 to Y_2: -1.04 -0.95 -0.71 -0.59 -0.49 -0.32 -0.27 -0.10 0.15 0.28 0.41 0.60 0.66 0.75 0.81 1.15
0.9 of the way from C_2 to Y_2: -1.05 -0.90 -0.59 -0.57 -0.38 -0.23 -0.13 0.05 0.18 0.31 0.46 0.60 0.78 0.88 0.94 1.20
0.1 of the way from Y_2 to Γ: -1.08 -0.93 -0.66 -0.48 -0.36 -0.12 -0.10 0.02 0.27 0.38 0.48 0.56 0.87 0.91 1.08 1.16
0.2 of the way from Y_2 to Γ: -1.24 -0.97 -0.58 -0.53 -0.29 -0.20 -0.12 0.03 0.32 0.34 0.48 0.66 0.83 0.83 1.08 1.22
0.3 of the way from Y_2 to Γ: -1.32 -1.07 -0.61 -0.59 -0.31 -0.24 -0.02 0.06 0.23 0.32 0.56 0.64 0.72 0.81 1.16 1.22
0.4 of the way from Y_2 to Γ: -1.27 -1.25 -0.72 -0.64 -0.44 -0.27 0.06 0.10 0.14 0.30 0.53 0.62 0.63 0.92 1.17 1.26
0.5 of the way from Y_2 to Γ: -1.41 -1.22 -0.84 -0.77 -0.57 -0.27 0.02 0.03 0.14 0.26 0.44 0.54 0.61 1.03 1.08 1.26
0.6 of the way from Y_2 to Γ: -1.39 -1.23 -0.95 -0.92 -0.69 -0.28 -0.12 -0.03 0.17 0.23 0.35 0.47 0.59 0.88 1.12 1.22
0.7 of the way from Y_2 to Γ: -1.32 -1.32 -1.07 -0.94 -0.74 -0.37 -0.27 -0.08 0.13 0.25 0.29 0.38 0.58 0.77 1.04 1.26
0.8 of the way from Y_2 to Γ: -1.43 -1.41 -0.99 -0.99 -0.69 -0.50 -0.40 -0.13 0.04 0.22 0.26 0.33 0.60 0.72 0.97 1.26
0.9 of the way from Y_2 to Γ: -1.50 -1.43 -1.04 -0.87 -0.63 -0.59 -0.48 -0.25 0.03 0.14 0.16 0.37 0.64 0.71 0.91 1.27
0.1 of the way from Γ to M_2: -1.49 -1.41 -1.05 -0.89 -0.65 -0.62 -0.48 -0.22 0.04 0.14 0.17 0.39 0.65 0.71 0.92 1.26
0.2 of the way from Γ to M_2: -1.41 -1.38 -1.06 -1.01 -0.70 -0.60 -0.40 -0.15 0.08 0.24 0.26 0.41 0.60 0.75 0.99 1.24
0.3 of the way from Γ to M_2: -1.47 -1.27 -1.00 -1.00 -0.74 -0.50 -0.26 -0.17 0.16 0.27 0.37 0.42 0.57 0.82 1.10 1.22
0.4 of the way from Γ to M_2: -1.45 -1.15 -1.01 -0.75 -0.69 -0.40 -0.19 -0.10 0.16 0.31 0.41 0.45 0.58 0.94 1.16 1.23
0.5 of the way from Γ to M_2: -1.31 -1.18 -0.90 -0.57 -0.50 -0.34 -0.20 0.06 0.10 0.35 0.40 0.51 0.62 1.06 1.06 1.27
0.6 of the way from Γ to M_2: -1.24 -1.13 -0.76 -0.45 -0.44 -0.27 -0.18 0.09 0.18 0.28 0.44 0.58 0.67 0.91 1.16 1.25
0.7 of the way from Γ to M_2: -1.26 -0.93 -0.63 -0.56 -0.31 -0.30 -0.15 0.05 0.26 0.27 0.42 0.69 0.71 0.88 1.14 1.23
0.8 of the way from Γ to M_2: -1.08 -0.79 -0.66 -0.54 -0.39 -0.20 -0.19 -0.08 0.27 0.32 0.44 0.76 0.80 0.87 1.04 1.30
0.9 of the way from Γ to M_2: -1.12 -0.87 -0.67 -0.48 -0.32 -0.24 -0.12 -0.08 0.13 0.36 0.49 0.76 0.82 0.88 1.11 1.22
0.1 of the way from M_2 to D: -1.07 -0.95 -0.64 -0.53 -0.33 -0.23 -0.19 0.02 0.07 0.17 0.51 0.71 0.77 0.93 1.05 1.17
0.2 of the way from M_2 to D: -1.12 -0.95 -0.74 -0.64 -0.42 -0.36 -0.30 -0.03 0.05 0.16 0.47 0.53 0.70 0.88 0.99 1.04
0.3 of the way from M_2 to D: -1.18 -1.14 -0.87 -0.78 -0.54 -0.52 -0.38 -0.08 -0.03 0.14 0.43 0.53 0.57 0.71 0.84 1.02
0.4 of the way from M_2 to D: -1.26 -1.19 -1.03 -0.92 -0.75 -0.65 -0.42 -0.20 -0.10 -0.04 0.31 0.48 0.52 0.73 0.89 1.06
0.5 of the way from M_2 to D: -1.40 -1.33 -1.23 -1.00 -0.95 -0.80 -0.54 -0.37 -0.24 -0.18 0.12 0.32 0.58 0.87 1.01 1.06
0.6 of the way from M_2 to D: -1.65 -1.58 -1.33 -1.18 -1.09 -0.94 -0.70 -0.54 -0.40 -0.26 0.00 0.24 0.62 0.94 0.97 1.10
0.7 of the way from M_2 to D: -1.87 -1.76 -1.51 -1.42 -1.23 -1.14 -0.87 -0.71 -0.47 -0.27 -0.09 0.26 0.60 0.89 0.92 1.17
0.8 of the way from M_2 to D: -2.09 -1.84 -1.72 -1.62 -1.43 -1.37 -1.04 -0.87 -0.50 -0.24 -0.09 0.32 0.54 0.76 0.93 1.24
0.9 of the way from M_2 to D: -2.19 -2.00 -1.85 -1.77 -1.62 -1.59 -1.21 -0.99 -0.59 -0.19 0.00 0.35 0.50 0.65 0.98 1.29
0.1 of the way from D_2 to A: -2.25 -2.17 -2.14 -2.06 -1.97 -1.72 -1.60 -1.16 -0.90 -0.07 -0.03 0.32 0.57 0.86 1.35 1.42
0.2 of the way from D_2 to A: -2.31 -2.24 -2.12 -2.05 -1.97 -1.82 -1.76 -1.22 -1.03 -0.24 0.00 0.42 0.70 1.10 1.51 1.63
0.3 of the way from D_2 to A: -2.35 -2.24 -2.10 -2.03 -1.87 -1.81 -1.76 -1.30 -1.10 -0.42 0.06 0.56 0.81 1.34 1.55 1.81
0.4 of the way from D_2 to A: -2.37 -2.21 -2.00 -1.90 -1.77 -1.66 -1.55 -1.37 -1.13 -0.55 0.10 0.67 0.90 1.47 1.59 1.81
0.5 of the way from D_2 to A: -2.23 -2.05 -1.87 -1.70 -1.67 -1.53 -1.29 -1.23 -1.10 -0.60 0.11 0.75 0.98 1.36 1.71 1.79
0.6 of the way from D_2 to A: -2.04 -1.82 -1.78 -1.58 -1.52 -1.24 -1.08 -1.03 -0.95 -0.54 0.13 0.81 1.07 1.22 1.73 1.75
0.7 of the way from D_2 to A: -1.86 -1.65 -1.63 -1.35 -1.21 -1.04 -0.95 -0.77 -0.69 -0.48 0.27 0.82 1.07 1.21 1.54 1.66
0.8 of the way from D_2 to A: -1.61 -1.43 -1.36 -1.24 -0.97 -0.91 -0.73 -0.51 -0.45 -0.24 0.36 0.75 0.94 1.06 1.23 1.42
0.9 of the way from D_2 to A: -1.44 -1.32 -1.24 -1.10 -0.92 -0.72 -0.61 -0.39 -0.02 0.08 0.37 0.47 0.69 0.81 0.98 1.28
0.1 of the way from A to Γ: -1.39 -1.35 -1.26 -1.03 -0.83 -0.67 -0.52 -0.36 0.05 0.26 0.28 0.52 0.57 0.76 0.98 1.06
0.2 of the way from A to Γ: -1.41 -1.34 -1.24 -1.01 -0.82 -0.66 -0.50 -0.37 0.05 0.24 0.26 0.51 0.58 0.76 0.95 1.07
0.3 of the way from A to Γ: -1.43 -1.35 -1.21 -0.97 -0.81 -0.66 -0.47 -0.38 0.05 0.22 0.24 0.51 0.60 0.77 0.91 1.09
0.4 of the way from A to Γ: -1.44 -1.36 -1.18 -0.92 -0.81 -0.65 -0.43 -0.40 0.05 0.19 0.20 0.50 0.62 0.78 0.88 1.12
0.5 of the way from A to Γ: -1.46 -1.37 -1.15 -0.86 -0.80 -0.64 -0.42 -0.38 0.05 0.16 0.17 0.48 0.64 0.76 0.86 1.16
0.6 of the way from A to Γ: -1.48 -1.39 -1.12 -0.83 -0.76 -0.63 -0.44 -0.34 0.05 0.14 0.14 0.46 0.66 0.74 0.86 1.19
0.7 of the way from A to Γ: -1.49 -1.40 -1.10 -0.83 -0.70 -0.62 -0.46 -0.32 0.04 0.12 0.12 0.44 0.68 0.71 0.87 1.22
0.8 of the way from A to Γ: -1.50 -1.41 -1.08 -0.83 -0.65 -0.61 -0.48 -0.32 0.04 0.10 0.12 0.41 0.69 0.69 0.87 1.24
0.9 of the way from A to Γ: -1.51 -1.41 -1.07 -0.83 -0.61 -0.60 -0.49 -0.33 0.04 0.09 0.12 0.39 0.68 0.70 0.88 1.26
0.1 of the way from L_2 to Γ: -2.29 -2.15 -2.10 -1.98 -1.89 -1.53 -1.43 -1.20 -0.96 -0.46 -0.04 0.21 0.63 0.88 1.13 1.55
0.2 of the way from L_2 to Γ: -2.25 -2.13 -2.01 -1.90 -1.74 -1.59 -1.43 -1.25 -0.89 -0.59 0.04 0.31 0.69 1.03 1.30 1.64
0.3 of the way from L_2 to Γ: -2.24 -2.10 -1.95 -1.86 -1.67 -1.61 -1.31 -1.23 -0.79 -0.69 0.18 0.35 0.71 1.28 1.53 1.71
0.4 of the way from L_2 to Γ: -2.20 -2.13 -1.88 -1.78 -1.64 -1.53 -1.20 -1.14 -0.73 -0.61 0.17 0.50 0.78 1.49 1.64 1.76
0.5 of the way from L_2 to Γ: -2.04 -1.97 -1.81 -1.60 -1.53 -1.38 -1.16 -1.00 -0.64 -0.54 0.18 0.59 0.93 1.48 1.64 1.85
0.6 of the way from L_2 to Γ: -1.85 -1.81 -1.70 -1.44 -1.28 -1.16 -1.09 -0.85 -0.57 -0.47 0.22 0.61 1.09 1.39 1.65 1.79
0.7 of the way from L_2 to Γ: -1.70 -1.68 -1.47 -1.32 -1.11 -1.00 -0.79 -0.60 -0.55 -0.22 0.24 0.58 0.97 1.31 1.45 1.63
0.8 of the way from L_2 to Γ: -1.60 -1.36 -1.32 -1.17 -1.04 -0.88 -0.55 -0.45 -0.20 0.03 0.32 0.54 0.75 0.91 1.15 1.31
0.9 of the way from L_2 to Γ: -1.45 -1.38 -1.27 -0.89 -0.83 -0.61 -0.55 -0.35 -0.01 0.14 0.33 0.45 0.58 0.79 0.97 1.07
0.1 of the way from Γ to V_2: -1.47 -1.38 -1.27 -0.88 -0.81 -0.60 -0.54 -0.36 -0.02 0.13 0.33 0.44 0.58 0.79 0.98 1.07
0.2 of the way from Γ to V_2: -1.60 -1.39 -1.30 -1.18 -1.02 -0.83 -0.54 -0.45 -0.17 -0.01 0.32 0.52 0.71 0.92 1.15 1.32
0.3 of the way from Γ to V_2: -1.71 -1.67 -1.44 -1.36 -1.10 -1.01 -0.76 -0.62 -0.46 -0.22 0.27 0.44 0.94 1.35 1.42 1.62
0.4 of the way from Γ to V_2: -1.94 -1.80 -1.58 -1.46 -1.31 -1.24 -1.04 -0.86 -0.54 -0.42 0.27 0.46 1.13 1.45 1.61 1.73
0.5 of the way from Γ to V_2: -2.05 -1.94 -1.75 -1.62 -1.53 -1.40 -1.21 -1.07 -0.73 -0.36 0.24 0.44 1.15 1.37 1.58 1.76
0.6 of the way from Γ to V_2: -2.14 -2.10 -1.90 -1.77 -1.66 -1.49 -1.28 -1.18 -0.88 -0.30 0.16 0.39 0.92 1.41 1.57 1.66
0.7 of the way from Γ to V_2: -2.21 -2.17 -2.02 -1.87 -1.75 -1.51 -1.31 -1.20 -0.95 -0.37 0.11 0.29 0.72 1.35 1.41 1.65
0.8 of the way from Γ to V_2: -2.28 -2.13 -2.02 -1.95 -1.86 -1.53 -1.40 -1.13 -1.00 -0.50 0.04 0.26 0.61 1.14 1.35 1.59
0.9 of the way from Γ to V_2: -2.36 -2.15 -2.02 -2.01 -1.84 -1.60 -1.46 -1.18 -0.99 -0.54 -0.04 0.26 0.63 0.89 1.22 1.61
The density of states per eV and atom, smeared by 0.1 eV, against the energy in eV from the Fermi level. An orbital's share counts only what lies in the atoms' spheres. Energies with no states are left out. Columns: total, Cu d, Sb p, La d, La f.
-8.0: 0.13 0.01 0.01 0.00 0.00
-7.8: 0.13 0.01 0.00 0.00 0.00
-7.6: 0.14 0.01 0.01 0.00 0.00
-7.4: 0.11 0.01 0.01 0.00 0.00
-7.2: 0.11 0.02 0.00 0.00 0.00
-7.0: 0.09 0.01 0.00 0.00 0.00
-6.8: 0.09 0.01 0.01 0.00 0.00
-6.6: 0.17 0.02 0.01 0.00 0.00
-6.4: 0.27 0.04 0.03 0.00 0.00
-6.2: 0.32 0.05 0.04 0.00 0.00
-6.0: 0.34 0.07 0.04 0.00 0.00
-5.8: 0.42 0.10 0.04 0.00 0.00
-5.6: 0.47 0.14 0.05 0.00 0.00
-5.4: 0.58 0.21 0.05 0.00 0.00
-5.2: 0.64 0.28 0.05 0.00 0.00
-5.0: 0.83 0.45 0.06 0.00 0.00
-4.8: 1.06 0.63 0.07 0.00 0.00
-4.6: 1.40 0.94 0.07 0.00 0.00
-4.4: 1.88 1.37 0.08 0.00 0.00
-4.2: 2.05 1.58 0.07 0.00 0.00
-4.0: 2.07 1.64 0.06 0.01 0.00
-3.8: 2.56 2.10 0.05 0.01 0.00
-3.6: 2.69 2.27 0.05 0.00 0.00
-3.4: 2.51 2.16 0.04 0.00 0.00
-3.2: 1.79 1.48 0.04 0.00 0.00
-3.0: 1.02 0.73 0.04 0.00 0.00
-2.8: 0.78 0.47 0.05 0.01 0.00
-2.6: 0.68 0.33 0.06 0.01 0.00
-2.4: 0.64 0.27 0.06 0.01 0.00
-2.2: 0.65 0.24 0.07 0.01 0.00
-2.0: 0.62 0.22 0.07 0.01 0.00
-1.8: 0.53 0.16 0.07 0.01 0.00
-1.6: 0.50 0.14 0.07 0.01 0.00
-1.4: 0.49 0.13 0.07 0.01 0.00
-1.2: 0.43 0.11 0.06 0.01 0.00
-1.0: 0.41 0.09 0.06 0.01 0.00
-0.8: 0.33 0.07 0.05 0.01 0.00
-0.6: 0.32 0.06 0.05 0.01 0.00
-0.4: 0.31 0.06 0.05 0.01 0.00
-0.2: 0.25 0.05 0.04 0.01 0.00
0.0: 0.29 0.05 0.05 0.01 0.01
0.2: 0.35 0.06 0.06 0.02 0.01
0.4: 0.35 0.06 0.06 0.02 0.01
0.6: 0.35 0.05 0.05 0.02 0.02
0.8: 0.38 0.05 0.05 0.02 0.02
1.0: 0.32 0.04 0.04 0.02 0.02
1.2: 0.36 0.04 0.04 0.02 0.04
1.4: 0.37 0.04 0.04 0.02 0.05
1.6: 0.49 0.05 0.03 0.03 0.11
1.8: 0.75 0.05 0.03 0.04 0.29
2.0: 1.31 0.05 0.03 0.05 0.82
2.2: 2.14 0.04 0.03 0.05 1.64
2.4: 1.69 0.04 0.04 0.05 1.23
2.6: 0.91 0.04 0.04 0.06 0.45
2.8: 0.74 0.04 0.05 0.07 0.24
3.0: 0.60 0.04 0.04 0.07 0.13
3.2: 0.58 0.04 0.05 0.08 0.09
3.4: 0.60 0.04 0.05 0.09 0.07
3.6: 0.62 0.04 0.05 0.10 0.06
3.8: 0.62 0.04 0.05 0.10 0.04
4.0: 0.58 0.03 0.05 0.09 0.03
4.2: 0.57 0.03 0.05 0.10 0.02
4.4: 0.57 0.03 0.05 0.10 0.02
4.6: 0.57 0.03 0.06 0.09 0.02
4.8: 0.53 0.03 0.05 0.07 0.01
5.0: 0.50 0.03 0.05 0.06 0.01
5.2: 0.48 0.03 0.05 0.05 0.01
5.4: 0.41 0.02 0.04 0.04 0.01
5.6: 0.44 0.03 0.04 0.04 0.01
5.8: 0.45 0.03 0.04 0.03 0.01
6.0: 0.49 0.03 0.04 0.03 0.01
6.2: 0.47 0.03 0.04 0.03 0.01
6.4: 0.48 0.03 0.03 0.03 0.01
6.6: 0.43 0.02 0.03 0.03 0.01

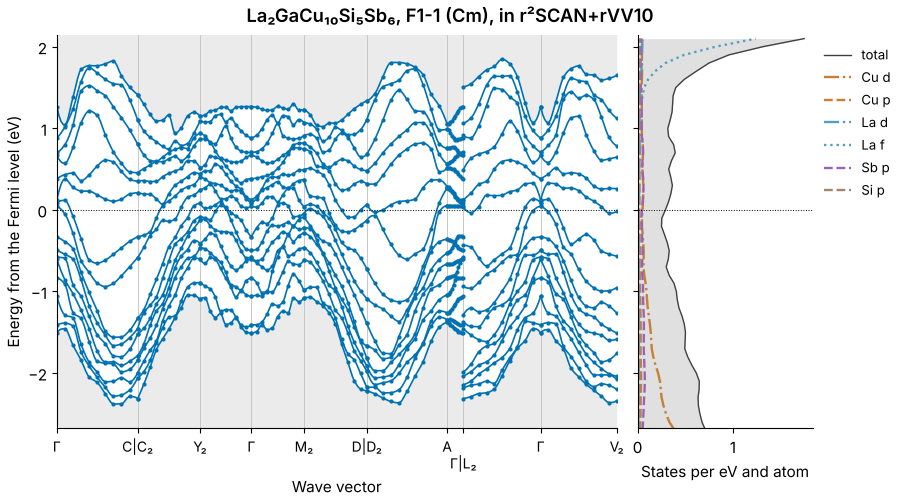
Bands and density of states of F1-1, in its cell of 24 atoms. It is a metal. Dots are calculated levels and lines join them in order of energy; only 16 bands round the Fermi level were kept, and any others lie in the grey areas.

F1-11, an ordering of polymorph F1, has 48 atoms in the cell that was calculated.
Its relaxation, from the learned potential's structure, with the volume in Å³/atom, the pressure in GPa, the largest force in eV/Å and the energy in meV/atom above the last step's:
18.084 +0.27 0.254 +0.38
18.084 +0.30 0.254 +0.38
18.193 -0.05 0.218 -0.76
18.211 +0.69 0.342 -0.31
18.084 +0.39 0.247 +0.43
18.208 +0.04 0.197 -0.83
18.244 -0.07 0.482 -0.17
18.258 -0.19 0.229 -0.97
18.283 -0.12 0.461 0.00
The relaxation didn't finish. Its last structure:
P1; a 6.076, b 8.297, c 18.517, α 90.2, β 92.6, γ 109.9
La 0.061 0.516 0.903
La 0.384 0.599 0.126
La 0.065 0.019 0.903
La 0.386 0.101 0.125
Ga 0.326 0.837 0.259
Ga 0.980 0.234 0.309
Si 0.260 0.563 0.617
Si 0.837 0.958 0.623
Si 0.032 0.762 0.045
Si 0.810 0.701 0.543
Si 0.233 0.806 0.537
Si 0.259 0.063 0.616
Si 0.838 0.457 0.623
Si 0.027 0.260 0.051
Si 0.809 0.200 0.544
Si 0.229 0.305 0.535
Cu 0.293 0.821 0.403
Cu 0.932 0.718 0.306
Cu 0.651 0.911 0.498
Cu 0.698 0.677 0.969
Cu 0.835 0.961 0.057
Cu 0.005 0.753 0.170
Cu 0.416 0.852 0.661
Cu 0.676 0.667 0.671
Cu 0.393 0.597 0.487
Cu 0.779 0.946 0.751
Cu 0.305 0.324 0.406
Cu 0.651 0.410 0.500
Cu 0.699 0.177 0.971
Cu 0.839 0.467 0.064
Cu 0.015 0.261 0.177
Cu 0.367 0.342 0.261
Cu 0.416 0.352 0.659
Cu 0.674 0.167 0.671
Cu 0.390 0.094 0.486
Cu 0.777 0.444 0.752
Sb 0.097 0.774 0.762
Sb 0.500 0.626 0.340
Sb 0.780 0.946 0.200
Sb 0.611 0.657 0.825
Sb 0.969 0.969 0.401
Sb 0.434 0.860 0.982
Sb 0.098 0.276 0.762
Sb 0.513 0.133 0.341
Sb 0.778 0.450 0.208
Sb 0.613 0.153 0.826
Sb 0.980 0.496 0.407
Sb 0.435 0.362 0.986
La has 17 to 19 neighbours at 3.11–4.44 Å (uncounted ones from 3.84); Ga has 6 or 8 neighbours at 2.41–3.27 Å (uncounted ones from 3.01); Si has 7 to 9 neighbours at 2.32–3.45 Å (uncounted ones from 3.40); Cu has 8 to 11 neighbours at 2.32–3.78 Å (uncounted ones from 2.94); Sb has 6 to 8 neighbours at 2.52–4.03 Å (uncounted ones from 3.01).

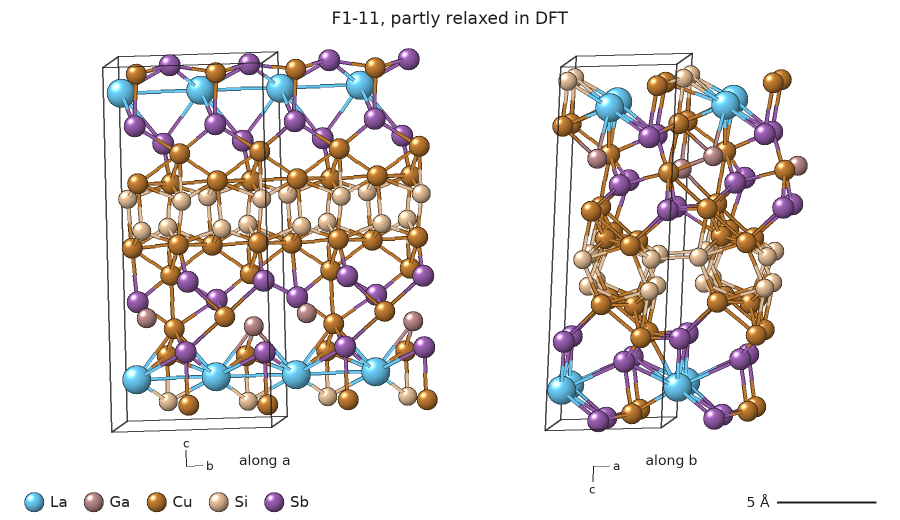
F1-11, partly relaxed in DFT, seen along a (left) and along b (right), with its conventional cell outlined.

Volume 18.26 Å³/atom. Energy +7.2 meV/atom above DFT's lowest, where the learned potential had +6.8 above its own lowest of these.
On the final k-mesh, 4×3×2, the largest force is 0.275 eV/Å.
It is a metal, with 0.294 states per eV and atom at the Fermi level, whose weight in the atoms' spheres is 29% Cu d, 27% Sb p, 10% Cu p, 10% Si p and 6% La d.
The relaxation and the bands in r²SCAN+rVV10 took 9312 s on 60 CPU cores (AMD EPYC), not counting earlier runs of it.
The density of states per eV and atom, smeared by 0.1 eV, against the energy in eV from the Fermi level. An orbital's share counts only what lies in the atoms' spheres. Energies with no states are left out. Columns: total, Cu s, Cu d, Sb p, La d, La f.
-8.0: 0.12 0.01 0.01 0.01 0.00 0.00
-7.8: 0.18 0.02 0.02 0.01 0.00 0.00
-7.6: 0.09 0.01 0.01 0.00 0.00 0.00
-7.4: 0.13 0.01 0.01 0.01 0.00 0.00
-7.2: 0.14 0.01 0.02 0.01 0.00 0.00
-7.0: 0.09 0.01 0.02 0.00 0.00 0.00
-6.8: 0.09 0.01 0.01 0.00 0.00 0.00
-6.6: 0.11 0.01 0.01 0.01 0.00 0.00
-6.4: 0.17 0.02 0.02 0.01 0.00 0.00
-6.2: 0.24 0.03 0.04 0.02 0.00 0.00
-6.0: 0.37 0.04 0.07 0.04 0.00 0.00
-5.8: 0.45 0.05 0.09 0.05 0.00 0.00
-5.6: 0.41 0.04 0.11 0.04 0.00 0.00
-5.4: 0.54 0.04 0.18 0.05 0.00 0.00
-5.2: 0.62 0.04 0.24 0.06 0.00 0.00
-5.0: 0.72 0.03 0.34 0.05 0.00 0.00
-4.8: 0.86 0.02 0.48 0.06 0.00 0.00
-4.6: 1.23 0.02 0.79 0.07 0.00 0.00
-4.4: 1.78 0.02 1.26 0.09 0.00 0.00
-4.2: 1.87 0.01 1.41 0.08 0.00 0.00
-4.0: 2.05 0.01 1.60 0.06 0.01 0.00
-3.8: 2.48 0.02 2.00 0.06 0.01 0.00
-3.6: 2.79 0.02 2.32 0.05 0.01 0.00
-3.4: 2.57 0.02 2.19 0.04 0.00 0.00
-3.2: 2.10 0.01 1.79 0.04 0.00 0.00
-3.0: 1.26 0.01 0.98 0.04 0.00 0.00
-2.8: 0.88 0.02 0.59 0.04 0.00 0.00
-2.6: 0.75 0.02 0.41 0.05 0.01 0.00
-2.4: 0.66 0.02 0.31 0.06 0.01 0.00
-2.2: 0.62 0.01 0.25 0.07 0.01 0.00
-2.0: 0.65 0.01 0.23 0.08 0.01 0.00
-1.8: 0.59 0.01 0.19 0.07 0.01 0.00
-1.6: 0.50 0.01 0.15 0.06 0.01 0.00
-1.4: 0.52 0.01 0.14 0.07 0.01 0.00
-1.2: 0.44 0.01 0.11 0.07 0.01 0.00
-1.0: 0.39 0.01 0.09 0.06 0.01 0.00
-0.8: 0.38 0.01 0.08 0.06 0.01 0.00
-0.6: 0.41 0.01 0.08 0.07 0.01 0.00
-0.4: 0.32 0.01 0.06 0.05 0.01 0.00
-0.2: 0.31 0.01 0.05 0.05 0.01 0.00
0.0: 0.29 0.01 0.05 0.05 0.01 0.01
0.2: 0.28 0.01 0.05 0.05 0.01 0.01
0.4: 0.25 0.01 0.04 0.04 0.01 0.01
0.6: 0.33 0.01 0.05 0.06 0.02 0.01
0.8: 0.38 0.01 0.05 0.05 0.02 0.02
1.0: 0.39 0.01 0.05 0.05 0.02 0.02
1.2: 0.35 0.01 0.04 0.05 0.02 0.03
1.4: 0.41 0.01 0.05 0.04 0.03 0.04
1.6: 0.38 0.02 0.04 0.03 0.02 0.07
1.8: 0.54 0.02 0.04 0.03 0.03 0.17
2.0: 1.00 0.03 0.05 0.03 0.05 0.49
2.2: 1.86 0.02 0.05 0.03 0.05 1.34
2.4: 2.26 0.02 0.05 0.03 0.05 1.76
2.6: 1.03 0.02 0.04 0.03 0.05 0.61
2.8: 0.68 0.02 0.04 0.04 0.05 0.27

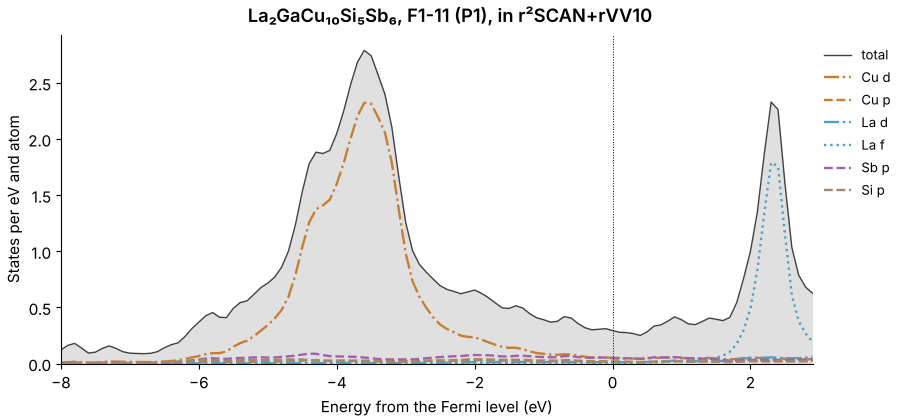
Density of states of F1-11, smeared by 0.1 eV. It is a metal. No bands along a path were calculated for this cell of 48 atoms.

F1-2, an ordered state, has 48 atoms in the cell that was calculated.
Its relaxation, from the learned potential's structure, with the volume in Å³/atom, the pressure in GPa, the largest force in eV/Å and the energy in meV/atom above the last step's:
18.025 +0.36 0.277 -0.45
18.152 -0.01 0.226 -1.80
18.235 -0.11 0.199 -1.00
18.254 -0.09 0.546 -0.03
18.188 +0.06 0.374 0.00
The relaxation didn't finish. Its last structure:
P1; a 6.140, b 8.287, c 18.262, α 90.0, β 94.1, γ 109.9
La 0.089 0.519 0.915
La 0.422 0.605 0.136
La 0.085 0.024 0.911
La 0.422 0.106 0.137
Ga 0.326 0.831 0.265
Ga 0.321 0.331 0.264
Si 0.256 0.564 0.622
Si 0.830 0.957 0.624
Si 0.061 0.763 0.046
Si 0.800 0.699 0.548
Si 0.220 0.803 0.539
Si 0.244 0.060 0.614
Si 0.836 0.460 0.627
Si 0.050 0.261 0.042
Si 0.796 0.202 0.548
Si 0.217 0.305 0.538
Cu 0.273 0.818 0.406
Cu 0.926 0.731 0.309
Cu 0.642 0.908 0.499
Cu 0.707 0.679 0.974
Cu 0.889 0.971 0.076
Cu 0.020 0.755 0.170
Cu 0.421 0.857 0.665
Cu 0.683 0.671 0.678
Cu 0.378 0.594 0.490
Cu 0.803 0.953 0.756
Cu 0.270 0.318 0.407
Cu 0.323 0.081 0.743
Cu 0.924 0.231 0.309
Cu 0.640 0.412 0.499
Cu 0.890 0.471 0.077
Cu 0.017 0.254 0.168
Cu 0.418 0.353 0.664
Cu 0.697 0.175 0.677
Cu 0.396 0.098 0.488
Cu 0.774 0.444 0.757
Sb 0.121 0.761 0.772
Sb 0.505 0.626 0.346
Sb 0.813 0.953 0.219
Sb 0.632 0.665 0.830
Sb 0.965 0.990 0.404
Sb 0.483 0.887 0.995
Sb 0.114 0.297 0.769
Sb 0.505 0.127 0.346
Sb 0.813 0.453 0.218
Sb 0.961 0.491 0.404
Sb 0.656 0.162 0.844
Sb 0.486 0.358 0.996
La has 16 to 19 neighbours at 3.12–4.43 Å (uncounted ones from 3.91); Ga has 7 neighbours at 2.37–3.21 Å (uncounted ones from 2.99); Si has 7 to 9 neighbours at 2.30–3.37 Å (uncounted ones from 3.44); Cu has 8 to 11 neighbours at 2.30–3.66 Å (uncounted ones from 3.03); Sb has 6 to 8 neighbours at 2.56–3.93 Å (uncounted ones from 2.99).

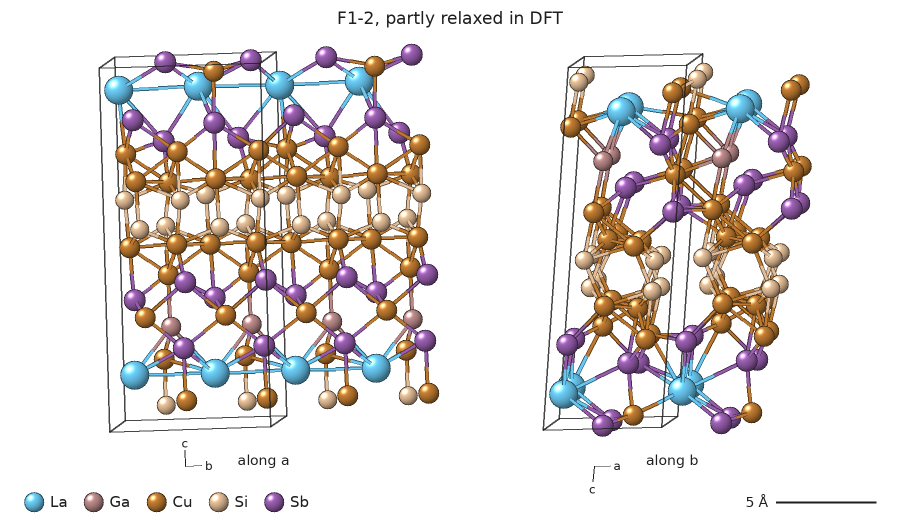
F1-2, partly relaxed in DFT, seen along a (left) and along b (right), with its conventional cell outlined.

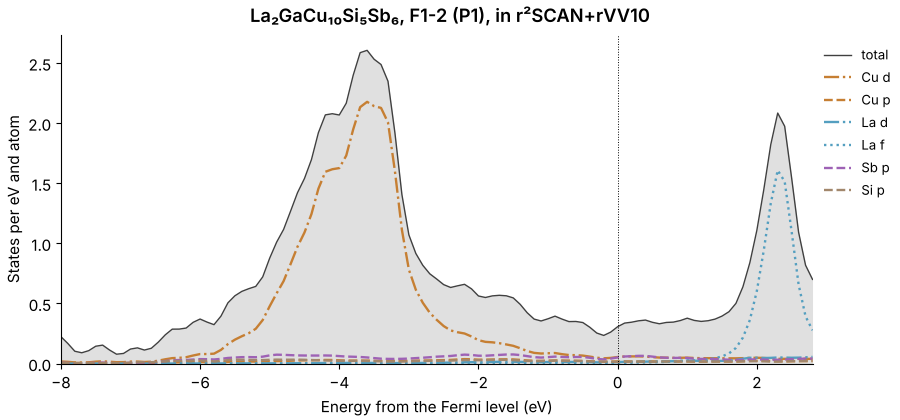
Density of states of F1-2, smeared by 0.1 eV. It is a metal. No bands along a path were calculated for this cell of 48 atoms.

F1-SQS, a special quasirandom structure of polymorph F1, has 48 atoms in the cell that was calculated.
Its relaxation, from the learned potential's structure, with the volume in Å³/atom, the pressure in GPa, the largest force in eV/Å and the energy in meV/atom above the last step's:
18.820 +0.28 0.264 -0.73
19.198 -1.15 0.280 -0.66
18.983 -0.07 0.240 -3.24
19.109 -0.21 0.354 -1.54
19.103 -0.04 0.290 -2.34
19.111 +0.06 0.569 0.00
The relaxation didn't finish. Its last structure:
P1; a 6.397, b 8.210, c 18.860, α 85.1, β 86.3, γ 67.5
La 0.088 0.309 0.313
La 0.954 0.353 0.960
La 0.919 0.935 0.697
La 0.475 0.694 0.833
Ga 0.382 0.026 0.438
Ga 0.149 0.901 0.955
Si 0.494 0.322 0.914
Si 0.146 0.081 0.830
Si 0.349 0.077 0.583
Si 0.993 0.025 0.077
Si 0.337 0.282 0.162
Si 0.348 0.857 0.324
Si 0.381 0.578 0.989
Si 0.624 0.675 0.420
Si 0.198 0.771 0.146
Si 0.767 0.281 0.813
Cu 0.728 0.356 0.442
Cu 0.620 0.381 0.702
Cu 0.087 0.551 0.080
Cu 0.458 0.194 0.801
Cu 0.265 0.009 0.207
Cu 0.024 0.002 0.401
Cu 0.556 0.365 0.233
Cu 0.416 0.294 0.038
Cu 0.416 0.054 0.917
Cu 0.308 0.064 0.711
Cu 0.995 0.272 0.630
Cu 0.338 0.559 0.479
Cu 0.836 0.972 0.861
Cu 0.743 0.075 0.982
Cu 0.490 0.683 0.224
Cu 0.470 0.533 0.346
Cu 0.936 0.606 0.591
Cu 0.515 0.796 0.531
Cu 0.341 0.595 0.608
Cu 0.483 0.516 0.109
Sb 0.076 0.368 0.496
Sb 0.623 0.271 0.573
Sb 0.900 0.320 0.142
Sb 0.028 0.702 0.366
Sb 0.596 0.975 0.109
Sb 0.003 0.633 0.830
Sb 0.635 0.179 0.349
Sb 0.734 0.764 0.977
Sb 0.892 0.698 0.221
Sb 0.181 0.427 0.705
Sb 0.564 0.745 0.668
Sb 0.046 0.860 0.530
La has 13 or 14 neighbours at 3.05–4.25 Å (uncounted ones from 3.45); Ga has 4 or 7 neighbours at 2.41–3.44 Å (uncounted ones from 2.68); Si has 6 to 9 neighbours at 2.31–3.53 Å (uncounted ones from 2.74); Cu has 6 to 10 neighbours at 2.31–3.70 Å (uncounted ones from 2.93); Sb has 5 to 8 neighbours at 2.53–3.85 Å (uncounted ones from 2.82).

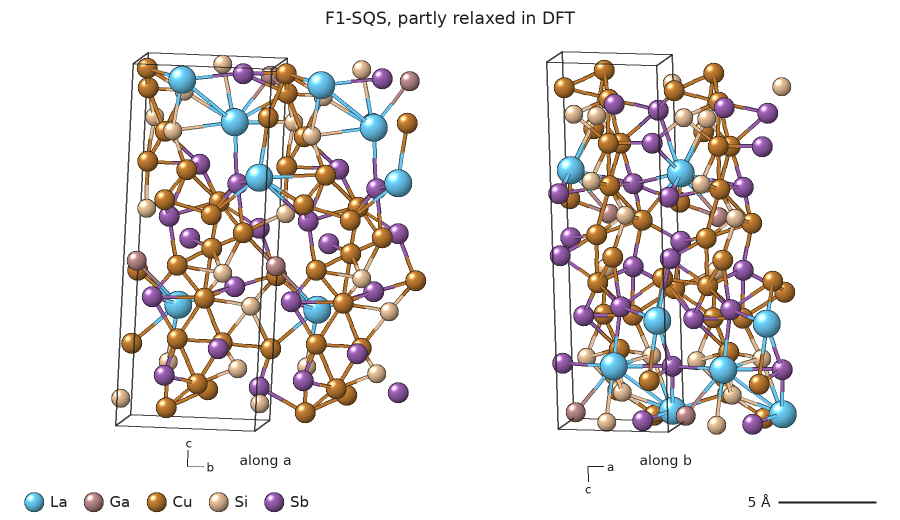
F1-SQS, partly relaxed in DFT, seen along a (left) and along b (right), with its conventional cell outlined.

Volume 18.98 Å³/atom. Energy +120.8 meV/atom above DFT's lowest, where the learned potential had +124.7 above its own lowest of these.
On the final k-mesh, 4×3×2, the largest force is 0.118 eV/Å.
It is a metal, with 0.316 states per eV and atom at the Fermi level, whose weight in the atoms' spheres is 27% Cu d, 26% Sb p, 10% Cu p, 10% Si p and 7% La d.
The relaxation and the bands in r²SCAN+rVV10 took 13050 s on 60 CPU cores (AMD EPYC), not counting earlier runs of it.
The density of states per eV and atom, smeared by 0.1 eV, against the energy in eV from the Fermi level. An orbital's share counts only what lies in the atoms' spheres. Energies with no states are left out. Columns: total, Cu d, Sb p, La d, La f.
-8.0: 0.16 0.01 0.00 0.00 0.00
-7.8: 0.14 0.01 0.00 0.00 0.00
-7.6: 0.13 0.01 0.00 0.00 0.00
-7.4: 0.13 0.01 0.00 0.00 0.00
-7.2: 0.15 0.01 0.01 0.00 0.00
-7.0: 0.07 0.01 0.00 0.00 0.00
-6.8: 0.11 0.01 0.01 0.00 0.00
-6.6: 0.12 0.02 0.01 0.00 0.00
-6.4: 0.16 0.02 0.01 0.00 0.00
-6.2: 0.24 0.03 0.03 0.00 0.00
-6.0: 0.31 0.05 0.04 0.00 0.00
-5.8: 0.41 0.08 0.05 0.00 0.00
-5.6: 0.46 0.11 0.05 0.00 0.00
-5.4: 0.51 0.15 0.05 0.00 0.00
-5.2: 0.60 0.22 0.06 0.00 0.00
-5.0: 0.71 0.32 0.06 0.00 0.00
-4.8: 0.91 0.49 0.07 0.00 0.00
-4.6: 1.13 0.67 0.08 0.00 0.00
-4.4: 1.42 0.94 0.08 0.01 0.00
-4.2: 1.80 1.30 0.07 0.01 0.00
-4.0: 2.05 1.58 0.06 0.01 0.00
-3.8: 2.18 1.73 0.05 0.01 0.00
-3.6: 2.19 1.77 0.05 0.01 0.00
-3.4: 2.28 1.88 0.05 0.01 0.00
-3.2: 2.33 1.97 0.04 0.01 0.00
-3.0: 2.00 1.67 0.04 0.01 0.00
-2.8: 1.47 1.15 0.04 0.01 0.00
-2.6: 0.98 0.66 0.05 0.01 0.00
-2.4: 0.79 0.44 0.06 0.01 0.00
-2.2: 0.65 0.30 0.06 0.01 0.00
-2.0: 0.59 0.23 0.06 0.01 0.00
-1.8: 0.55 0.19 0.06 0.01 0.00
-1.6: 0.54 0.17 0.07 0.01 0.00
-1.4: 0.50 0.14 0.07 0.01 0.00
-1.2: 0.49 0.12 0.07 0.01 0.00
-1.0: 0.44 0.10 0.06 0.01 0.00
-0.8: 0.37 0.08 0.05 0.01 0.00
-0.6: 0.36 0.07 0.05 0.01 0.00
-0.4: 0.33 0.06 0.05 0.01 0.00
-0.2: 0.27 0.05 0.04 0.01 0.00
0.0: 0.33 0.05 0.05 0.01 0.01
0.2: 0.33 0.05 0.05 0.01 0.01
0.4: 0.35 0.05 0.05 0.02 0.01
0.6: 0.35 0.05 0.05 0.02 0.01
0.8: 0.38 0.04 0.04 0.02 0.02
1.0: 0.41 0.04 0.04 0.03 0.03
1.2: 0.41 0.04 0.04 0.03 0.04
1.4: 0.46 0.04 0.04 0.04 0.07
1.6: 0.57 0.04 0.04 0.04 0.14
1.8: 0.88 0.04 0.04 0.05 0.39
2.0: 1.53 0.04 0.04 0.05 1.02
2.2: 1.77 0.04 0.04 0.06 1.25
2.4: 1.57 0.04 0.04 0.07 1.05
2.6: 1.08 0.04 0.04 0.07 0.59
2.8: 0.71 0.03 0.04 0.07 0.27

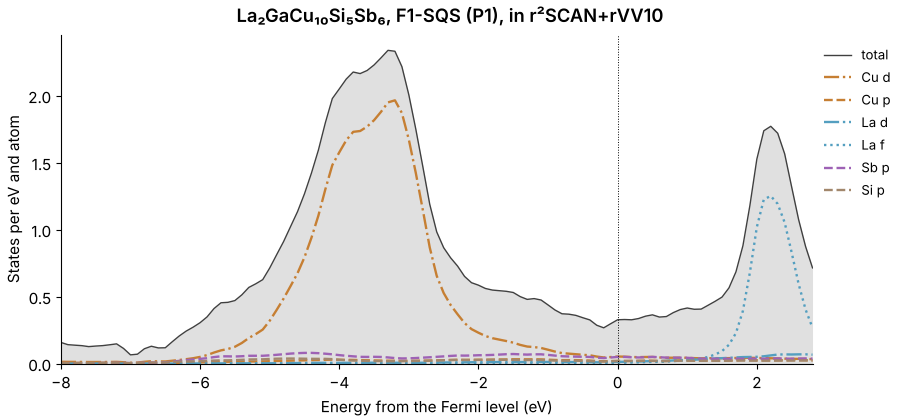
Density of states of F1-SQS, smeared by 0.1 eV. It is a metal. No bands along a path were calculated for this cell of 48 atoms.

S19, an ordered state, has 24 atoms in the cell that was calculated.
Its relaxation, from the learned potential's structure, with the volume in Å³/atom, the pressure in GPa, the largest force in eV/Å and the energy in meV/atom above the last step's:
18.051 +0.35 0.214 +2.41
18.051 +0.42 0.216 +2.41
18.196 +0.06 0.086 +0.24
18.214 -0.10 0.022 +0.03
18.194 +1.28 0.019 -0.02
18.226 +0.02 0.057 +0.07
18.218 -1.16 0.013 -0.02
18.194 +0.01 0.019 -0.01
18.200 +0.78 0.012 -0.03
18.346 -0.34 0.504 +4.95
18.210 +0.05 0.033 0.00
The relaxation didn't finish. Its last structure:
Cm; a 11.619, b 4.146, c 18.189, α 90.0, β 94.0, γ 90.0
La 2a 0.035 0.000 0.918
La 2a 0.205 0.000 0.138
Ga 2a 0.152 0.500 0.268
Si 2a 0.108 0.000 0.621
Si 2a 0.402 0.500 0.629
Si 2a 0.020 0.500 0.046
Si 2a 0.389 0.000 0.550
Si 2a 0.098 0.500 0.543
Cu 2a 0.125 0.500 0.410
Cu 2a 0.166 0.000 0.749
Cu 2a 0.308 0.500 0.502
Cu 2a 0.453 0.000 0.313
Cu 2a 0.437 0.500 0.081
Cu 2a 0.001 0.500 0.172
Cu 2a 0.196 0.500 0.668
Cu 2a 0.343 0.000 0.681
Cu 2a 0.180 0.000 0.493
Cu 2a 0.367 0.500 0.763
Sb 2a 0.038 0.500 0.774
Sb 2a 0.242 0.000 0.350
Sb 2a 0.398 0.500 0.223
Sb 2a 0.317 0.000 0.857
Sb 2a 0.470 0.500 0.407
Sb 2a 0.237 0.500 0.999
La has 16 or 18 neighbours at 3.14–4.34 Å (uncounted ones from 3.98); Ga has 7 neighbours at 2.38–3.22 Å (uncounted ones from 3.02); Si has 7 or 8 neighbours at 2.31–3.34 Å (uncounted ones from 2.86); Cu has 8 to 10 neighbours at 2.31–3.62 Å (uncounted ones from 2.86); Sb has 6 to 9 neighbours at 2.55–3.98 Å (uncounted ones from 3.02).

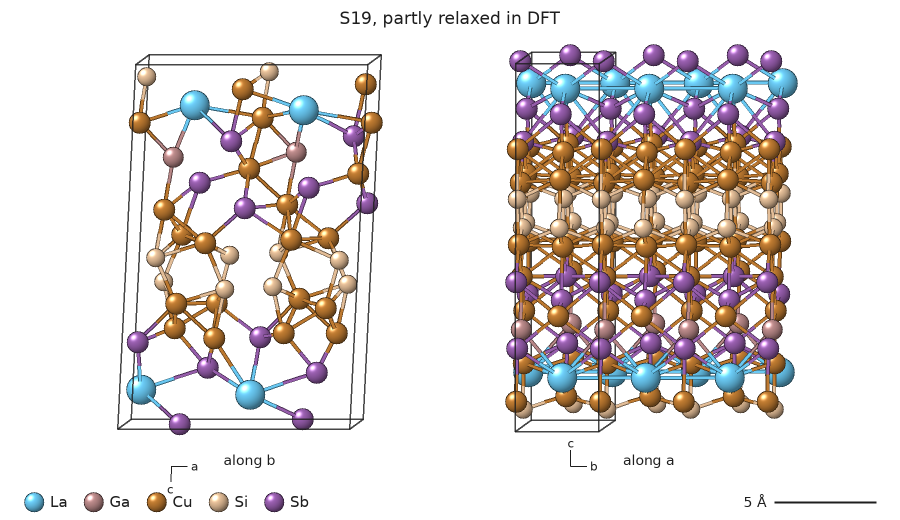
S19, partly relaxed in DFT, seen along b (left) and along a (right), with its conventional cell outlined.

Volume 18.21 Å³/atom. Energy +9.9 meV/atom above DFT's lowest, where the learned potential had +10.8 above its own lowest of these.
On the final k-mesh, 9×6×2, the largest force is 0.087 eV/Å.
It is a metal, with 0.286 states per eV and atom at the Fermi level, whose weight in the atoms' spheres is 28% Cu d, 28% Sb p, 10% Cu p, 8% Si p and 7% La d.
The relaxation and the bands in r²SCAN+rVV10 took 13316 s on 16 CPU cores (AMD EPYC), not counting earlier runs of it.
The bands nearest the Fermi level, in eV from it:
Γ: -1.03 -0.98 -0.53 -0.50 -0.25 -0.18 -0.17 -0.06 0.25 0.44 0.73 0.73 0.93 1.27 1.35 1.48
C: -1.89 -1.80 -1.73 -1.55 -1.32 -1.18 -0.59 -0.36 0.20 0.40 0.57 0.74 1.05 1.42 1.77 1.92
C_2: -1.89 -1.80 -1.73 -1.55 -1.32 -1.18 -0.59 -0.36 0.20 0.40 0.57 0.74 1.05 1.42 1.77 1.92
Y_2: -0.64 -0.51 -0.46 -0.32 -0.02 0.10 0.29 0.38 0.49 0.71 0.78 0.81 1.02 1.07 1.21 1.29
M_2: -0.50 -0.39 -0.33 -0.32 -0.17 0.10 0.29 0.29 0.53 0.63 0.73 0.74 1.09 1.13 1.19 1.38
D: -1.98 -1.77 -1.67 -1.52 -1.43 -1.03 -0.64 -0.17 0.09 0.34 0.54 0.75 0.94 1.42 1.73 1.94
D_2: -1.98 -1.77 -1.67 -1.52 -1.43 -1.03 -0.64 -0.17 0.09 0.34 0.54 0.75 0.94 1.42 1.73 1.94
A: -1.17 -1.13 -0.76 -0.65 -0.41 -0.15 -0.06 0.09 0.26 0.65 0.71 0.82 0.97 0.98 1.20 1.48
L_2: -2.09 -2.01 -1.85 -1.41 -1.32 -1.25 -0.79 -0.43 0.10 0.20 0.44 1.07 1.19 1.57 1.81 2.00
V_2: -2.14 -1.80 -1.74 -1.59 -1.47 -1.16 -0.86 -0.52 0.05 0.31 0.54 1.09 1.16 1.58 1.83 2.00
0.5 of the way from Γ to C: -1.96 -1.80 -1.66 -1.49 -1.32 -1.22 -0.74 -0.55 0.28 0.48 1.09 1.58 1.72 1.86 2.02 2.07
0.5 of the way from C_2 to Y_2: -1.23 -1.01 -0.83 -0.79 -0.64 -0.49 -0.18 -0.01 0.21 0.39 0.74 0.83 0.91 1.15 1.28 1.33
0.5 of the way from Y_2 to Γ: -0.91 -0.73 -0.54 -0.32 -0.07 -0.05 0.15 0.22 0.45 0.54 0.72 1.01 1.03 1.26 1.30 1.51
0.5 of the way from Γ to M_2: -0.90 -0.64 -0.50 -0.38 -0.13 0.02 0.09 0.22 0.51 0.52 0.63 0.88 1.03 1.31 1.32 1.65
0.5 of the way from M_2 to D: -1.23 -0.94 -0.88 -0.84 -0.54 -0.38 -0.29 -0.10 0.10 0.25 0.67 0.96 0.99 1.12 1.29 1.52
0.5 of the way from D_2 to A: -1.94 -1.81 -1.70 -1.41 -1.18 -1.14 -0.96 -0.46 0.18 0.72 0.79 1.50 1.80 1.96 2.08 2.14
0.5 of the way from A to Γ: -1.07 -1.00 -0.71 -0.60 -0.23 -0.22 -0.05 -0.02 0.22 0.59 0.68 0.77 0.95 1.12 1.24 1.58
0.5 of the way from L_2 to Γ: -1.84 -1.66 -1.49 -1.20 -1.10 -0.93 -0.66 -0.42 0.22 0.61 0.88 1.60 1.73 1.89 1.97 2.06
0.5 of the way from Γ to V_2: -1.72 -1.62 -1.35 -1.33 -1.12 -1.03 -0.76 -0.30 0.32 0.45 1.08 1.51 1.65 1.84 1.95 2.06
The density of states per eV and atom, smeared by 0.1 eV, against the energy in eV from the Fermi level. An orbital's share counts only what lies in the atoms' spheres. Energies with no states are left out. Columns: total, Cu d, Sb p, La d, La f.
-8.0: 0.22 0.02 0.01 0.00 0.00
-7.8: 0.22 0.02 0.01 0.00 0.00
-7.6: 0.12 0.01 0.00 0.00 0.00
-7.4: 0.12 0.01 0.01 0.00 0.00
-7.2: 0.11 0.02 0.01 0.00 0.00
-7.0: 0.15 0.02 0.01 0.00 0.00
-6.8: 0.11 0.01 0.01 0.00 0.00
-6.6: 0.19 0.03 0.01 0.00 0.00
-6.4: 0.26 0.04 0.02 0.00 0.00
-6.2: 0.29 0.05 0.03 0.00 0.00
-6.0: 0.33 0.07 0.03 0.00 0.00
-5.8: 0.39 0.11 0.03 0.00 0.00
-5.6: 0.50 0.17 0.05 0.00 0.00
-5.4: 0.52 0.20 0.05 0.00 0.00
-5.2: 0.59 0.27 0.05 0.00 0.00
-5.0: 0.91 0.50 0.07 0.00 0.00
-4.8: 1.18 0.74 0.08 0.00 0.00
-4.6: 1.33 0.92 0.06 0.00 0.00
-4.4: 1.67 1.22 0.07 0.00 0.00
-4.2: 1.94 1.50 0.06 0.00 0.00
-4.0: 2.07 1.63 0.06 0.00 0.00
-3.8: 2.24 1.79 0.06 0.01 0.00
-3.6: 2.43 2.00 0.05 0.01 0.00
-3.4: 2.36 2.00 0.04 0.00 0.00
-3.2: 1.96 1.64 0.04 0.00 0.00
-3.0: 1.37 1.06 0.04 0.00 0.00
-2.8: 0.97 0.66 0.05 0.00 0.00
-2.6: 0.79 0.44 0.06 0.01 0.00
-2.4: 0.69 0.32 0.07 0.01 0.00
-2.2: 0.63 0.25 0.07 0.01 0.00
-2.0: 0.57 0.20 0.07 0.01 0.00
-1.8: 0.55 0.16 0.07 0.01 0.00
-1.6: 0.53 0.14 0.07 0.02 0.00
-1.4: 0.50 0.13 0.07 0.01 0.00
-1.2: 0.46 0.11 0.07 0.01 0.00
-1.0: 0.40 0.09 0.06 0.01 0.00
-0.8: 0.38 0.08 0.06 0.01 0.00
-0.6: 0.32 0.06 0.05 0.01 0.00
-0.4: 0.35 0.07 0.06 0.01 0.01
-0.2: 0.26 0.05 0.04 0.01 0.01
0.0: 0.28 0.05 0.05 0.01 0.01
0.2: 0.34 0.06 0.06 0.01 0.01
0.4: 0.39 0.06 0.07 0.02 0.01
0.6: 0.36 0.05 0.06 0.02 0.01
0.8: 0.33 0.05 0.05 0.02 0.02
1.0: 0.30 0.04 0.04 0.02 0.02
1.2: 0.34 0.04 0.04 0.02 0.03
1.4: 0.37 0.04 0.04 0.02 0.04
1.6: 0.45 0.05 0.04 0.03 0.07
1.8: 0.57 0.04 0.03 0.04 0.16
2.0: 0.90 0.04 0.03 0.04 0.46
2.2: 1.61 0.05 0.04 0.05 1.11
2.4: 1.86 0.05 0.04 0.05 1.34
2.6: 1.53 0.05 0.04 0.05 1.03
2.8: 0.87 0.04 0.04 0.05 0.42
3.0: 0.71 0.04 0.05 0.07 0.23

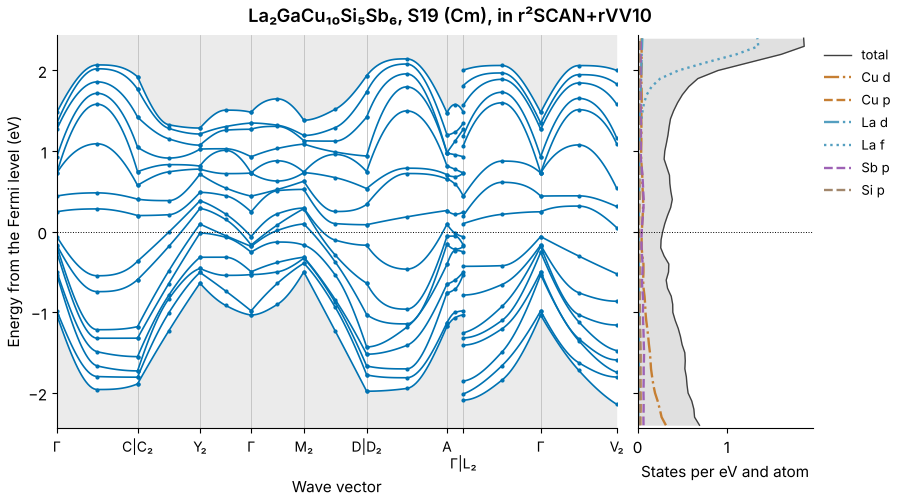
Bands and density of states of S19, in its cell of 24 atoms. It is a metal. Dots are calculated levels and lines join them in order of energy; only 16 bands round the Fermi level were kept, and any others lie in the grey areas.
